# The electronic properties of each polymorph of Zr2Si3Se9O

The nominal charges in Zr2Si3Se9O are Zr +4, Si +4, Se -2 and O -2. A search with a learned interatomic potential found its low states, of which a few were chosen to stand for the rest. The states were relaxed in DFT (VASP 6.6.1, r²SCAN+rVV10, PAW, a cutoff of 600 eV, no spin-orbit coupling and no U), keeping their symmetry. They were picked by the potential's energies, as the lowest states of the close polymorphs and of some unlike ones, so some low states are left out. The relaxations used a coarser k-mesh than the final energies and bands. A structure is given by its space group, its conventional cell in Å and degrees, and one atom of each site, with its Wyckoff position and fractional coordinates. Wave vectors and meshes refer to the primitive cell that was calculated, which isn't always the one printed. An atom's neighbours are those within 1.2 times the distance of its nearest, with each distance scaled by the two atoms' covalent radii, and any within the sum of those radii.

The states, with their space group (at a looser tolerance than in the listed structures), their energy in meV per atom above the lowest in DFT and in the learned potential, their volume in Å³/atom, and their r²SCAN+rVV10 gap in eV:
S1 (an ordered state), Cm: 0.0, 0.0, 25.99, 0.61 (1.37 in the hybrid)
S2 (an ordered state), Cm: +3.2, +3.0, 26.39, 0.63 (1.39 in the hybrid)
S3 (an ordered state), P1: +3.4, +3.0, 26.46, 0.62 (1.38 in the hybrid)
S4 (an ordered state), Cm: +3.9, +4.2, 26.38, 0.65 (1.41 in the hybrid)
S6 (an ordered state), Pm: +5.0, +5.0, 26.22, 0.65 (1.42 in the hybrid)
S5 (an ordered state), P1: +5.5, +4.9, 26.59, 0.65 (1.42 in the hybrid)
S7 (an ordered state), Cm: +5.5, +5.2, 26.85, 0.62 (1.38 in the hybrid)
S8 (an ordered state), Cm: +6.9, +6.6, 27.15, 0.51 (1.28 in the hybrid)
S24 (an ordered state), P1: +11.9, +12.1, 29.27, 0.60 (1.37 in the hybrid)
S317 (an ordered state), Cm: +32.2, +37.3, 24.32, 1.16 (1.97 in the hybrid)
The hybrid's share of exact exchange is 1/ε∞. For S24, S317, S3, S4, S2, S5, S7, S6 and S8 it was taken from another low structure's ε∞. Any other ordering takes its framework's.

The polymorphs in DFT, with the static energy of the lowest state calculated for each, in meV per atom above the lowest of all and then against the competing mixture:
S1: 0.0, +56.7
S2: +3.2, +59.9
S3: +3.4, +60.1
S4: +3.9, +60.6
S6: +5.0, +61.8
S5: +5.5, +62.2
S7: +5.5, +62.2
S8: +6.9, +63.6
S24: +11.9, +68.6
S317: +32.2, +88.9
In static DFT Zr2Si3Se9O lies 56.7 meV/atom above SiO2, ZrSe2 and SiSe2, which are DFT's lowest mixture of the solids that the potential put in a mixture at any temperature. With the potential's free energies shifted by DFT, the lowest polymorph with DFT and its free energy above the products in meV per atom are S1 at +57.0 at 100 K, S1 at +59.0 at 300 K, S1 at +60.4 at 450 K, S1 at +61.9 at 600 K and S1 at +64.6 at 900 K. On that basis, at 100, 300, 450, 600 and 900 K Zr2Si3Se9O is unstable, and would split into SiO2, SiSe2 and ZrSe2.

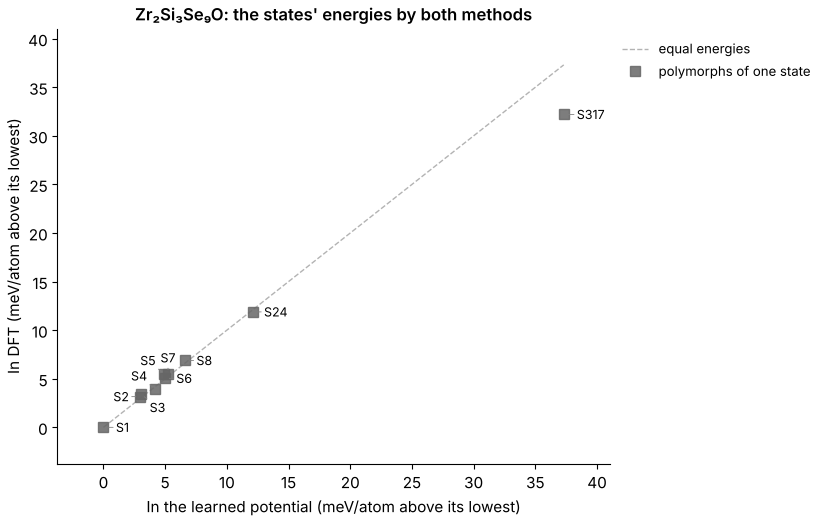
The static energies of the 10 states relaxed in r²SCAN+rVV10 against the learned potential's, by polymorph. Both put S1 lowest. After a common shift the two differ by 1.6 meV/atom, as a root mean square.

## Each polymorph's properties

The polymorphs' properties are for static structures, with no thermal expansion and no shift of the gap by vibrations.

Polymorph S1, which is taken as one ordered structure:
volume: 25.99 Å³/atom
r²SCAN+rVV10 gap: 0.608 eV
r²SCAN+rVV10 direct gap: 0.608 eV
gap in the hybrid: 1.369 eV
mean inverse hole mass: 2.27 per electron mass
mean inverse electron mass: 1.55 per electron mass
framework's ε∞: 6.56

Polymorph S2, which is taken as one ordered structure:
volume: 26.39 Å³/atom
r²SCAN+rVV10 gap: 0.632 eV
r²SCAN+rVV10 direct gap: 0.635 eV
gap in the hybrid: 1.389 eV
mean inverse hole mass: 2.28 per electron mass
mean inverse electron mass: 1.54 per electron mass

Polymorph S3, which is taken as one ordered structure:
volume: 26.46 Å³/atom
r²SCAN+rVV10 gap: 0.623 eV
r²SCAN+rVV10 direct gap: 0.623 eV
gap in the hybrid: 1.385 eV
mean inverse hole mass: 2.18 per electron mass
mean inverse electron mass: 1.39 per electron mass

Polymorph S4, which is taken as one ordered structure:
volume: 26.38 Å³/atom
r²SCAN+rVV10 gap: 0.649 eV
r²SCAN+rVV10 direct gap: 0.649 eV
gap in the hybrid: 1.412 eV
mean inverse hole mass: 2.18 per electron mass
mean inverse electron mass: 1.39 per electron mass

Polymorph S6, which is taken as one ordered structure:
volume: 26.22 Å³/atom
r²SCAN+rVV10 gap: 0.652 eV
r²SCAN+rVV10 direct gap: 0.652 eV
gap in the hybrid: 1.419 eV
mean inverse hole mass: 2.15 per electron mass
mean inverse electron mass: 1.19 per electron mass

Polymorph S5, which is taken as one ordered structure:
volume: 26.59 Å³/atom
r²SCAN+rVV10 gap: 0.655 eV
r²SCAN+rVV10 direct gap: 0.656 eV
gap in the hybrid: 1.416 eV
mean inverse hole mass: 2.24 per electron mass
mean inverse electron mass: 1.26 per electron mass

Polymorph S7, which is taken as one ordered structure:
volume: 26.85 Å³/atom
r²SCAN+rVV10 gap: 0.617 eV
r²SCAN+rVV10 direct gap: 0.638 eV
gap in the hybrid: 1.383 eV
mean inverse hole mass: 2.35 per electron mass
mean inverse electron mass: 1.88 per electron mass

Polymorph S8, which is taken as one ordered structure:
volume: 27.15 Å³/atom
r²SCAN+rVV10 gap: 0.514 eV
r²SCAN+rVV10 direct gap: 0.525 eV
gap in the hybrid: 1.276 eV
mean inverse hole mass: 2.29 per electron mass
mean inverse electron mass: 1.49 per electron mass

Polymorph S24, which is taken as one ordered structure:
volume: 29.27 Å³/atom
r²SCAN+rVV10 gap: 0.603 eV
r²SCAN+rVV10 direct gap: 0.603 eV
gap in the hybrid: 1.368 eV
mean inverse hole mass: 2.23 per electron mass
mean inverse electron mass: 1.41 per electron mass

Polymorph S317, which is taken as one ordered structure:
volume: 24.32 Å³/atom
r²SCAN+rVV10 gap: 1.160 eV
r²SCAN+rVV10 direct gap: 1.168 eV
gap in the hybrid: 1.969 eV
mean inverse hole mass: 1.67 per electron mass
mean inverse electron mass: 0.94 per electron mass

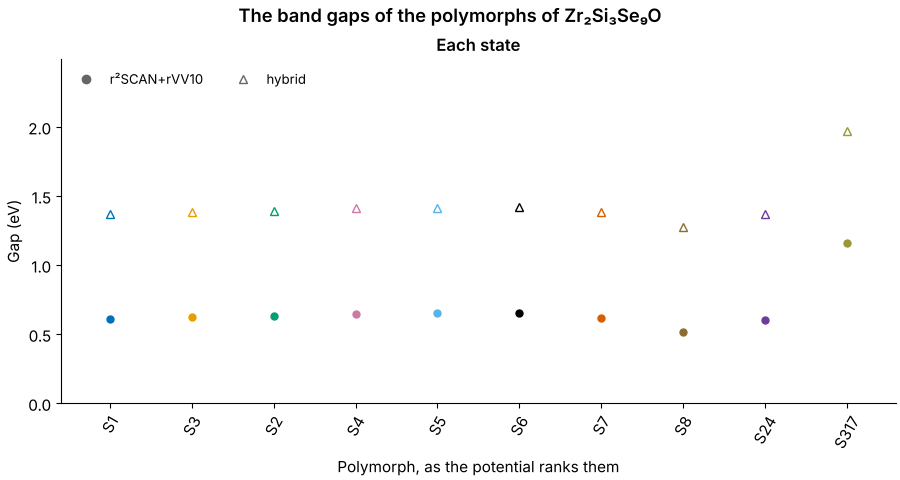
The gaps of each polymorph's states that have DFT, with the hybrid's as triangles; in r²SCAN+rVV10 S1 has 0.61 eV.

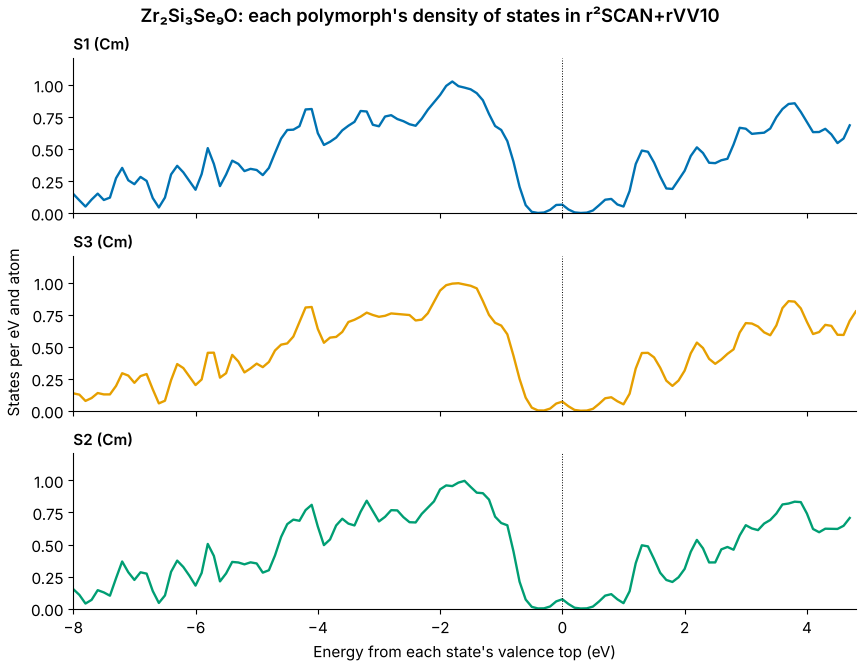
The density of states of S1, S3 and S2, the lowest 3 polymorphs in the potential at 300 K that have DFT. Each state's valence top is put at 0, and each is smeared by 0.1 eV.
